# Isotope shifts of the vibrations: K16CaPb11Br32O4, polymorph F1

The nominal charges in K16CaPb11Br32O4 are K +1, Ca +2, Pb +2, Br -1 and O -2.

## Ordering F1-1 (P1)

It stands for 77% of the polymorph at 300 K. Its modes are its own, so what follows isn't averaged with other orderings.

The modes are from r²SCAN+rVV10, in our DFT code.

Changing an isotope changes the masses and leaves the force constants alone, so the shifts show which atoms each line belongs to. The dynamical matrix was built again from the force constants that were calculated for the vibrations at Γ, with each of the elements below in turn given another mass, and modes were paired by the overlap of their eigenvectors. A star marks a pair whose squared overlap is under 0.7, where the new mass mixes neighbouring modes and the shift means little. The masses are physical constants.

| Element | Usual mass (amu) | Substituted mass (amu) |
| --- | --- | --- |
| O | 15.999 | 17.999 |
| K | 39.098 | 40.962 |
| Ca | 40.078 | 43.955 |
| Br | 79.904 | 80.916 |

| cm⁻¹ | Symmetry | O's share (%), and shift with ¹⁸O (cm⁻¹) | K's share (%), and shift with ⁴¹K (cm⁻¹) | Ca's share (%), and shift with ⁴⁴Ca (cm⁻¹) | Br's share (%), and shift with ⁸¹Br (cm⁻¹) |
| --- | --- | --- | --- | --- | --- |
| 13.5 | A | 6, -0.05 | 9, -0.03 | 0, 0.00 | 39, -0.03 |
| 19.2 | A | 1, -0.01 | 13, -0.06 | 1, -0.01 | 48, -0.06 |
| 19.7 | A | 1, -0.02 | 7, -0.04 | 0, 0.00 | 69, -0.09 |
| 21.9 | A | 2, -0.03 | 8, -0.04 | 0, 0.00 | 50, -0.07 |
| 23.0 | A | 2, -0.03 | 8, -0.04 | 0, 0.00 | 53, -0.08 |
| 25.1 | A | 2, -0.03 | 6, -0.03 | 0, 0.00 | 32, -0.05 |
| 25.5 | A | 1, -0.01 | 11, -0.07 | 0, 0.00 | 51, -0.08 |
| 27.7 | A | 2, -0.03 | 8, -0.05 | 1, -0.01 | 46, -0.08 |
| 29.0 | A | 1, -0.03 | 11, -0.08 | 0, 0.00 | 46, -0.08 |
| 30.1 | A | 1, -0.02 | 7, -0.05 | 0, -0.01 | 43, -0.08 |
| 31.5 | A | 0, -0.01 | 10, -0.08 | 0, 0.00 | 48, -0.10 |
| 32.1 | A | 0, -0.01 | 15, -0.11 | 0, 0.00 | 50, -0.10 |
| 32.3 | A | 1, -0.01 | 11, -0.08 | 0, 0.00 | 52, -0.11 |
| 33.9 | A | 1, -0.02 | 9, -0.08 | 0, 0.00 | 47, -0.10 |
| 34.9 | A | 0, -0.01 | 19, -0.15 | 0, -0.01 | 51, -0.11 |
| 36.5 | A | 1, -0.03 | 12, -0.10 | 0, 0.00 | 49, -0.11 |
| 37.0 | A | 1, -0.01 | 12, -0.11 | 1, -0.01 | 54, -0.13 |
| 37.5 | A | 1, -0.03 | 13, -0.11 | 0, -0.01 | 48, -0.11 |
| 39.1 | A | 0, -0.01 | 9, -0.09 | 1, -0.01 | 50, -0.12 |
| 39.6 | A | 0, -0.01 | 11, -0.10 | 1, -0.02 | 57, -0.14 |
| 39.9 | A | 0, -0.01 | 12, -0.12 | 0, 0.00 | 65, -0.16 |
| 40.4 | A | 0, -0.01 | 13, -0.12 | 0, 0.00 | 62, -0.16 |
| 41.0 | A | 1, -0.02 | 13, -0.13 | 0, 0.00 | 55, -0.14 |
| 41.5 | A | 1, -0.01 | 9, -0.09 | 0, 0.00 | 56, -0.15 |
| 42.0 | A | 0, -0.01 | 10, -0.10 | 0, 0.00 | 47, -0.12 |
| 42.8 | A | 0, 0.00 | 23, -0.24 | 0, 0.00 | 65, -0.17 |
| 43.7 | A | 1, -0.03 | 14, -0.15 | 0, -0.01 | 47, -0.13 |
| 44.2 | A | 1, -0.02 | 12, -0.13 | 0, 0.00 | 52, -0.15 |
| 44.4 | A | 0, -0.01 | 18, -0.20 | 0, -0.01 | 45, -0.13 |
| 45.1 | A | 0, -0.01 | 22, -0.23 | 1, -0.02 | 48, -0.14 |
| 45.7 | A | 0, -0.01 | 14, -0.15 | 1, -0.01 | 56, -0.16 |
| 45.9 | A | 0, -0.01 | 12, -0.13 | 0, 0.00 | 55, -0.16 |
| 46.6 | A | 0, -0.01 | 9, -0.10 | 1, -0.01 | 54, -0.16 |
| 47.8 | A | 1, -0.02 | 12, -0.14 | 0, 0.00 | 55, -0.18* |
| 47.8 | A | 0, -0.01 | 13, -0.14 | 0, 0.00 | 67, -0.19* |
| 49.1 | A | 0, -0.01 | 21, -0.25 | 0, -0.01 | 59, -0.18 |
| 49.5 | A | 1, -0.02 | 13, -0.15 | 0, 0.00 | 68, -0.21 |
| 49.9 | A | 0, -0.01 | 18, -0.20 | 0, 0.00 | 62, -0.20 |
| 50.9 | A | 0, -0.01 | 15, -0.18 | 0, 0.00 | 71, -0.23 |
| 51.5 | A | 1, -0.02 | 9, -0.12 | 1, -0.02 | 68, -0.22 |
| 52.3 | A | 1, -0.02 | 19, -0.24 | 0, 0.00 | 63, -0.21 |
| 53.7 | A | 0, 0.00 | 21, -0.27 | 0, -0.01 | 65, -0.22 |
| 54.1 | A | 0, -0.01 | 17, -0.21 | 0, -0.01 | 57, -0.20 |
| 54.8 | A | 1, -0.03 | 13, -0.17 | 0, -0.01 | 66, -0.23 |
| 55.3 | A | 0, -0.01 | 17, -0.23 | 0, 0.00 | 57, -0.20 |
| 55.8 | A | 0, -0.02 | 17, -0.22 | 0, -0.01 | 62, -0.22 |
| 56.7 | A | 0, -0.02 | 18, -0.25 | 0, 0.00 | 61, -0.22 |
| 57.1 | A | 0, -0.01 | 15, -0.20 | 0, -0.01 | 65, -0.23 |
| 57.7 | A | 0, -0.01 | 18, -0.25 | 0, 0.00 | 68, -0.25 |
| 58.7 | A | 1, -0.03 | 12, -0.17 | 0, 0.00 | 63, -0.23 |
| 59.4 | A | 0, -0.01 | 12, -0.18 | 0, -0.01 | 58, -0.22 |
| 59.8 | A | 0, -0.01 | 14, -0.20 | 0, -0.01 | 71, -0.27 |
| 61.4 | A | 0, 0.00 | 18, -0.28 | 1, -0.02 | 61, -0.24 |
| 61.6 | A | 0, -0.01 | 23, -0.36 | 0, 0.00 | 62, -0.24 |
| 62.2 | A | 0, 0.00 | 18, -0.31* | 0, 0.00 | 72, -0.28 |
| 62.4 | A | 0, 0.00 | 26, -0.32* | 0, -0.01 | 65, -0.25 |
| 63.2 | A | 0, -0.01 | 11, -0.17 | 0, -0.01 | 61, -0.25 |
| 63.6 | A | 0, -0.01 | 21, -0.30 | 1, -0.02 | 60, -0.24 |
| 64.0 | A | 0, 0.00 | 13, -0.19 | 0, -0.01 | 70, -0.28 |
| 64.8 | A | 0, -0.01 | 16, -0.25 | 0, 0.00 | 71, -0.29 |
| 65.5 | A | 1, -0.02 | 23, -0.37 | 0, 0.00 | 52, -0.22 |
| 66.1 | A | 0, -0.01 | 12, -0.19 | 1, -0.02 | 62, -0.26 |
| 66.3 | A | 0, -0.02 | 14, -0.21 | 0, 0.00 | 61, -0.25 |
| 68.2 | A | 1, -0.03 | 23, -0.40 | 1, -0.02 | 48, -0.21 |
| 68.7 | A | 0, -0.01 | 21, -0.34 | 0, -0.01 | 68, -0.29 |
| 69.1 | A | 0, -0.02 | 18, -0.29 | 1, -0.02 | 65, -0.28 |
| 69.9 | A | 0, -0.01 | 21, -0.37 | 0, -0.01 | 68, -0.30 |
| 70.1 | A | 0, -0.01 | 27, -0.46 | 0, -0.01 | 59, -0.26 |
| 70.6 | A | 1, -0.04 | 20, -0.33 | 0, -0.01 | 53, -0.23 |
| 71.5 | A | 1, -0.03 | 12, -0.21 | 2, -0.06 | 55, -0.25 |
| 71.9 | A | 0, -0.01 | 24, -0.41 | 1, -0.02 | 55, -0.25 |
| 72.3 | A | 0, -0.01 | 17, -0.30 | 1, -0.02 | 63, -0.29 |
| 72.5 | A | 0, -0.01 | 25, -0.41 | 0, 0.00 | 68, -0.31 |
| 72.9 | A | 0, -0.01 | 23, -0.38 | 0, -0.01 | 65, -0.30 |
| 73.2 | A | 0, -0.01 | 13, -0.22 | 0, 0.00 | 63, -0.29 |
| 74.7 | A | 0, -0.02 | 25, -0.43 | 0, 0.00 | 63, -0.29 |
| 75.5 | A | 0, -0.02 | 23, -0.41 | 0, 0.00 | 61, -0.29 |
| 75.6 | A | 0, -0.01 | 18, -0.32 | 0, 0.00 | 72, -0.34 |
| 76.7 | A | 0, -0.01 | 18, -0.33 | 1, -0.04 | 70, -0.34 |
| 77.1 | A | 1, -0.03 | 27, -0.49 | 0, -0.01 | 63, -0.30 |
| 77.5 | A | 0, -0.02 | 16, -0.30 | 0, -0.01 | 65, -0.32 |
| 78.4 | A | 0, -0.01 | 19, -0.36 | 0, 0.00 | 62, -0.31 |
| 78.6 | A | 0, -0.01 | 13, -0.23 | 1, -0.05 | 76, -0.37 |
| 79.6 | A | 1, -0.03 | 29, -0.58 | 1, -0.03 | 51, -0.26 |
| 79.9 | A | 0, -0.02 | 23, -0.45 | 1, -0.02 | 60, -0.30 |
| 80.9 | A | 0, -0.02 | 19, -0.38 | 0, -0.01 | 73, -0.37 |
| 81.1 | A | 0, -0.02 | 16, -0.31 | 0, -0.02 | 59, -0.30 |
| 81.6 | A | 0, -0.02 | 27, -0.49 | 0, 0.00 | 66, -0.34 |
| 82.3 | A | 0, -0.01 | 20, -0.40 | 2, -0.10 | 67, -0.35 |
| 83.1 | A | 1, -0.04 | 28, -0.51 | 1, -0.04 | 57, -0.30 |
| 83.7 | A | 0, -0.01 | 17, -0.32 | 0, -0.01 | 68, -0.36 |
| 84.1 | A | 0, 0.00 | 15, -0.29 | 0, -0.01 | 68, -0.36 |
| 84.7 | A | 0, -0.02 | 19, -0.39 | 1, -0.03 | 62, -0.33 |
| 84.8 | A | 1, -0.03 | 16, -0.36 | 1, -0.05 | 66, -0.35 |
| 85.7 | A | 0, -0.01 | 30, -0.56 | 0, -0.01 | 57, -0.30 |
| 87.1 | A | 0, -0.01 | 27, -0.52 | 0, -0.02 | 62, -0.33 |
| 88.1 | A | 0, -0.02 | 18, -0.37 | 0, -0.01 | 69, -0.38 |
| 88.4 | A | 1, -0.03 | 16, -0.31 | 0, 0.00 | 69, -0.38 |
| 89.6 | A | 1, -0.08 | 26, -0.58 | 1, -0.03 | 52, -0.29 |
| 90.3 | A | 1, -0.05 | 23, -0.49 | 0, 0.00 | 63, -0.36 |
| 90.6 | A | 0, -0.02 | 22, -0.45 | 1, -0.03 | 61, -0.34 |
| 91.6 | A | 0, -0.02 | 24, -0.56 | 0, -0.01 | 64, -0.37 |
| 92.4 | A | 0, -0.01 | 23, -0.50 | 0, -0.01 | 65, -0.38 |
| 93.2 | A | 0, -0.01 | 21, -0.47 | 0, -0.01 | 68, -0.40 |
| 93.5 | A | 0, -0.02 | 33, -0.62 | 0, 0.00 | 56, -0.33 |
| 93.9 | A | 1, -0.04 | 20, -0.45 | 0, -0.02 | 69, -0.41 |
| 95.0 | A | 1, -0.03 | 12, -0.30 | 1, -0.05 | 74, -0.44 |
| 95.9 | A | 0, -0.02 | 25, -0.55 | 0, -0.02 | 64, -0.39 |
| 97.4 | A | 0, -0.02 | 32, -0.61* | 0, -0.02 | 58, -0.36 |
| 97.7 | A | 0, -0.01 | 47, -1.13* | 0, -0.01 | 42, -0.26 |
| 99.6 | A | 0, -0.03 | 41, -0.98 | 0, -0.02 | 50, -0.31 |
| 100.8 | A | 0, -0.01 | 21, -0.61* | 0, -0.02 | 68, -0.44 |
| 101.0 | A | 1, -0.05 | 30, -0.62* | 0, -0.01 | 54, -0.34 |
| 101.4 | A | 0, -0.02 | 22, -0.54 | 1, -0.03 | 67, -0.43 |
| 102.1 | A | 1, -0.04 | 22, -0.53 | 0, 0.00 | 65, -0.41 |
| 102.8 | A | 0, -0.03 | 37, -0.88 | 1, -0.03 | 47, -0.31 |
| 103.6 | A | 1, -0.08 | 22, -0.62 | 0, -0.02 | 60, -0.39 |
| 104.3 | A | 0, -0.02 | 37, -0.82 | 0, -0.02 | 45, -0.29 |
| 104.9 | A | 0, -0.02 | 29, -0.65 | 0, -0.02 | 56, -0.37 |
| 106.0 | A | 0, -0.02 | 25, -0.63 | 0, 0.00 | 67, -0.45 |
| 106.7 | A | 0, -0.02 | 23, -0.63 | 0, 0.00 | 64, -0.43 |
| 107.9 | A | 0, -0.01 | 41, -1.07 | 0, -0.01 | 52, -0.35 |
| 108.5 | A | 1, -0.06 | 30, -0.72 | 0, 0.00 | 54, -0.37 |
| 109.1 | A | 2, -0.12 | 31, -0.88 | 0, -0.01 | 47, -0.32 |
| 109.6 | A | 0, -0.01 | 37, -1.12* | 0, -0.01 | 55, -0.41 |
| 109.8 | A | 1, -0.04 | 38, -0.71* | 0, -0.01 | 54, -0.34 |
| 110.9 | A | 0, -0.03 | 42, -1.06 | 0, -0.01 | 51, -0.35 |
| 111.9 | A | 1, -0.04 | 39, -0.98 | 0, 0.00 | 49, -0.35 |
| 112.8 | A | 0, -0.02 | 37, -0.99 | 0, -0.01 | 53, -0.38 |
| 113.2 | A | 0, -0.03 | 29, -0.78 | 0, -0.01 | 65, -0.46 |
| 113.4 | A | 0, -0.03 | 39, -1.04 | 0, -0.01 | 53, -0.38 |
| 115.0 | A | 0, -0.03 | 35, -1.01 | 0, 0.00 | 59, -0.43 |
| 115.5 | A | 0, -0.03 | 34, -0.81 | 0, 0.00 | 57, -0.42 |
| 115.8 | A | 1, -0.04 | 54, -1.53 | 0, -0.01 | 37, -0.26 |
| 116.7 | A | 0, -0.02 | 39, -1.05 | 0, -0.01 | 53, -0.39 |
| 117.4 | A | 0, -0.02 | 45, -1.27 | 0, -0.01 | 44, -0.33 |
| 117.9 | A | 1, -0.08 | 43, -1.05 | 0, -0.01 | 49, -0.36 |
| 119.6 | A | 0, -0.01 | 56, -1.48 | 0, -0.01 | 39, -0.29 |
| 120.2 | A | 1, -0.08 | 50, -1.48 | 0, 0.00 | 40, -0.32 |
| 120.5 | A | 0, -0.03 | 43, -1.08 | 0, 0.00 | 50, -0.35 |
| 121.8 | A | 0, -0.03 | 47, -1.29 | 0, -0.01 | 45, -0.34 |
| 122.2 | A | 1, -0.08 | 45, -1.21 | 0, -0.01 | 45, -0.34 |
| 123.7 | A | 0, -0.01 | 55, -1.58 | 0, -0.01 | 36, -0.28 |
| 124.1 | A | 1, -0.10 | 51, -1.49 | 0, -0.01 | 40, -0.31 |
| 124.4 | A | 1, -0.07 | 56, -1.64 | 0, -0.01 | 36, -0.28 |
| 125.0 | A | 0, -0.02 | 61, -1.69 | 0, -0.02 | 32, -0.25 |
| 125.8 | A | 1, -0.06 | 55, -1.61 | 0, -0.01 | 38, -0.30 |
| 126.2 | A | 0, -0.02 | 54, -1.55 | 0, 0.00 | 38, -0.30 |
| 127.6 | A | 1, -0.12 | 58, -1.78 | 0, -0.02 | 34, -0.28 |
| 127.9 | A | 2, -0.16 | 42, -1.25 | 0, -0.02 | 44, -0.35 |
| 129.0 | A | 2, -0.12 | 36, -0.96 | 0, 0.00 | 50, -0.40 |
| 130.3 | A | 2, -0.23 | 53, -1.54 | 1, -0.04 | 34, -0.28 |
| 130.8 | A | 1, -0.18* | 44, -1.27 | 0, -0.01 | 48, -0.39 |
| 130.9 | A | 2, -0.10* | 42, -1.19 | 0, -0.01 | 46, -0.37 |
| 133.1 | A | 2, -0.16 | 45, -1.42 | 0, -0.02 | 36, -0.29 |
| 133.7 | A | 0, -0.04 | 49, -1.28* | 0, 0.00 | 41, -0.34 |
| 134.2 | A | 0, -0.03 | 65, -2.05 | 0, 0.00 | 28, -0.24 |
| 137.4 | A | 1, -0.09 | 37, -1.24 | 0, -0.01 | 46, -0.40 |
| 138.2 | A | 0, -0.04 | 50, -1.65 | 0, 0.00 | 33, -0.29 |
| 139.1 | A | 3, -0.30 | 35, -1.10 | 0, -0.02 | 25, -0.21 |
| 140.2 | A | 1, -0.08 | 51, -1.76 | 0, 0.00 | 37, -0.33 |
| 141.4 | A | 1, -0.15* | 47, -1.56 | 0, -0.02 | 36, -0.32 |
| 141.4 | A | 1, -0.04* | 48, -1.23 | 0, -0.02 | 33, -0.27 |
| 144.7 | A | 0, -0.01 | 55, -1.70 | 0, -0.02 | 29, -0.26 |
| 146.9 | A | 0, -0.01 | 59, -1.99 | 0, 0.00 | 28, -0.26 |
| 147.9 | A | 0, -0.01 | 73, -2.43 | 0, 0.00 | 24, -0.22 |
| 151.4 | A | 0, -0.02 | 56, -2.04 | 0, -0.03 | 37, -0.36 |
| 153.7 | A | 0, -0.02 | 57, -2.07 | 0, -0.03 | 38, -0.38 |
| 154.0 | A | 0, -0.02 | 45, -1.48 | 0, -0.01 | 44, -0.41 |
| 156.6 | A | 0, -0.01 | 77, -2.75 | 1, -0.05 | 20, -0.20 |
| 158.9 | A | 0, -0.03 | 73, -2.70 | 0, 0.00 | 25, -0.25 |
| 160.8 | A | 0, -0.03 | 62, -2.17 | 0, -0.02 | 34, -0.34 |
| 163.5 | A | 0, -0.01 | 53, -1.93 | 3, -0.31 | 41, -0.42 |
| 167.9 | A | 1, -0.12 | 34, -1.18 | 2, -0.23 | 53, -0.55 |
| 181.8 | A | 19, -4.48* | 5, -0.18 | 53, -5.05 | 15, -0.17 |
| 185.6 | A | 47, -2.25* | 5, -0.19 | 21, -0.91 | 11, -0.12 |
| 195.8 | A | 38, -6.01 | 2, -0.08 | 35, -4.90 | 10, -0.12 |
| 200.7 | A | 32, -1.72 | 2, -0.09 | 43, -1.91 | 11, -0.14 |
| 222.2 | A | 10, -1.43 | 1, -0.05 | 75, -7.61 | 6, -0.09 |
| 270.1 | A | 90, -13.86 | 0, -0.01 | 0, 0.00 | 1, -0.01 |
| 311.3 | A | 96, -17.14 | 0, -0.01 | 1, -0.14 | 1, -0.02 |
| 345.6 | A | 97, -19.19 | 0, -0.01 | 0, 0.00 | 0, -0.01 |
| 380.8 | A | 95, -20.73 | 0, -0.01 | 1, -0.16 | 1, -0.02 |
| 408.2 | A | 87, -20.07 | 0, -0.01 | 12, -2.08 | 1, -0.01 |
| 459.8 | A | 95, -25.04 | 0, -0.01 | 0, 0.00 | 1, -0.02 |
| 466.5 | A | 95, -25.36 | 0, -0.01 | 0, 0.00 | 1, -0.02 |
| 473.4 | A | 95, -25.76 | 0, -0.01 | 0, -0.03 | 0, -0.01 |
| 534.8 | A | 97, -29.65 | 0, 0.00 | 0, -0.06 | 0, -0.01 |
| 546.7 | A | 97, -30.43 | 0, 0.00 | 0, 0.00 | 0, -0.01 |

For a small change of mass, or a mode that the element dominates, and unless the mode mixes with a near one of its own symmetry, a shift is close to ω[√(1 − s(1 − m/m′)) − 1], where m and m′ are the two masses and s is the element's share of the kinetic energy. That is exact for a diatomic molecule, and for any mode to first order in the change of mass. For the mode at 547 cm⁻¹ (A) with ¹⁸O that is 546.7 × [√(1 − 0.974 × 0.1111) − 1] = -30.44 cm⁻¹, against -30.43 from the whole matrix. The shifts are harmonic, and leave out the change of volume and the disorder of a mixture of isotopes.

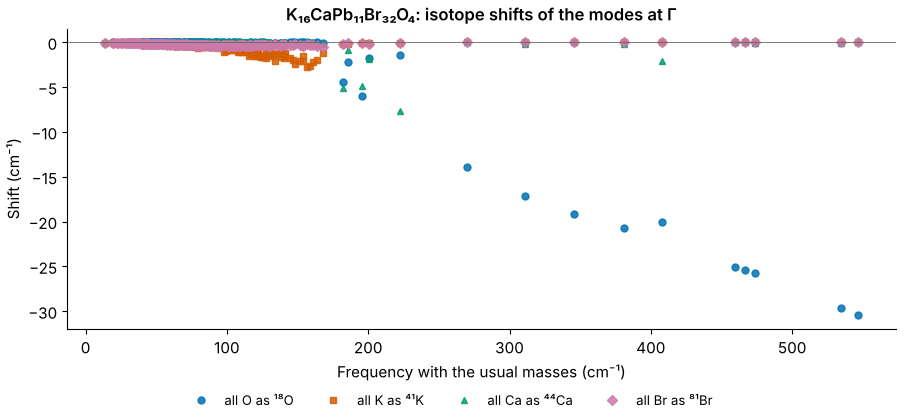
How far each real mode at Γ of ordering F1-1 (P1) moves when all atoms of one element are given another isotope's mass.

## Ordering F1-40 (P1)

It stands for 23% of the polymorph at 300 K. Its modes are its own, so what follows isn't averaged with other orderings.

The modes are from r²SCAN+rVV10, in our DFT code.

Changing an isotope changes the masses and leaves the force constants alone, so the shifts show which atoms each line belongs to. The dynamical matrix was built again from the force constants that were calculated for the vibrations at Γ, with each of the elements below in turn given another mass, and modes were paired by the overlap of their eigenvectors. A star marks a pair whose squared overlap is under 0.7, where the new mass mixes neighbouring modes and the shift means little. The masses are physical constants.

| Element | Usual mass (amu) | Substituted mass (amu) |
| --- | --- | --- |
| O | 15.999 | 17.999 |
| K | 39.098 | 40.962 |
| Br | 79.904 | 80.916 |
| Ca | 40.078 | 43.955 |

| cm⁻¹ | Symmetry | O's share (%), and shift with ¹⁸O (cm⁻¹) | K's share (%), and shift with ⁴¹K (cm⁻¹) | Br's share (%), and shift with ⁸¹Br (cm⁻¹) | Ca's share (%), and shift with ⁴⁴Ca (cm⁻¹) |
| --- | --- | --- | --- | --- | --- |
| 17.8 | A | 1, -0.01 | 10, -0.04 | 46, -0.05 | 0, 0.00 |
| 20.4 | A | 1, -0.01 | 7, -0.03 | 56, -0.07 | 0, 0.00 |
| 24.1 | A | 1, -0.02 | 11, -0.06 | 54, -0.08 | 0, 0.00 |
| 25.1 | A | 0, -0.01 | 8, -0.04 | 44, -0.07 | 1, -0.01 |
| 25.3 | A | 0, -0.01 | 11, -0.06 | 62, -0.10 | 1, -0.01 |
| 26.5 | A | 1, -0.02 | 8, -0.05 | 44, -0.07 | 0, 0.00 |
| 27.6 | A | 1, -0.01 | 8, -0.05 | 52, -0.09 | 0, 0.00 |
| 29.3 | A | 2, -0.03 | 7, -0.05 | 28, -0.05 | 0, 0.00 |
| 31.1 | A | 0, -0.01 | 9, -0.07 | 65, -0.13 | 1, -0.01 |
| 32.1 | A | 1, -0.01 | 10, -0.08 | 55, -0.11 | 0, 0.00 |
| 32.6 | A | 0, -0.01 | 5, -0.04 | 54, -0.11 | 0, 0.00 |
| 34.0 | A | 1, -0.02 | 6, -0.05 | 54, -0.12 | 1, -0.01 |
| 34.7 | A | 0, -0.01 | 8, -0.07 | 50, -0.11 | 0, -0.01 |
| 35.4 | A | 1, -0.02 | 6, -0.05 | 67, -0.15 | 0, 0.00 |
| 36.0 | A | 0, -0.01 | 8, -0.07 | 55, -0.12 | 0, 0.00 |
| 36.5 | A | 1, -0.01 | 9, -0.08 | 53, -0.12 | 0, 0.00 |
| 38.1 | A | 1, -0.01 | 11, -0.10 | 56, -0.13 | 1, -0.01 |
| 38.6 | A | 1, -0.02 | 6, -0.05 | 41, -0.10 | 0, 0.00 |
| 38.8 | A | 0, -0.01 | 10, -0.09 | 55, -0.13 | 0, -0.01 |
| 39.5 | A | 0, -0.01 | 9, -0.08 | 52, -0.13 | 0, 0.00 |
| 40.0 | A | 1, -0.02 | 8, -0.08 | 53, -0.13 | 0, -0.01 |
| 41.0 | A | 1, -0.02 | 10, -0.10 | 57, -0.15 | 1, -0.01 |
| 41.8 | A | 0, -0.01 | 9, -0.09 | 59, -0.16 | 1, -0.02 |
| 42.5 | A | 1, -0.02 | 10, -0.10 | 61, -0.16 | 0, 0.00 |
| 42.7 | A | 0, -0.01 | 7, -0.07 | 49, -0.13 | 0, -0.01 |
| 44.4 | A | 0, -0.01 | 10, -0.11 | 51, -0.14 | 0, -0.01 |
| 44.6 | A | 1, -0.03 | 8, -0.08 | 46, -0.13 | 1, -0.01 |
| 45.0 | A | 1, -0.02 | 12, -0.13 | 38, -0.11 | 0, 0.00 |
| 45.7 | A | 0, -0.01 | 11, -0.12 | 58, -0.17 | 1, -0.02 |
| 46.3 | A | 1, -0.02 | 14, -0.15 | 54, -0.16 | 0, 0.00 |
| 47.1 | A | 1, -0.02 | 12, -0.14 | 60, -0.18 | 0, -0.01 |
| 47.4 | A | 1, -0.02 | 12, -0.14 | 59, -0.18 | 1, -0.02 |
| 48.0 | A | 1, -0.03 | 17, -0.19 | 52, -0.16 | 1, -0.02 |
| 49.0 | A | 0, -0.02 | 14, -0.17 | 52, -0.16 | 0, 0.00 |
| 50.3 | A | 1, -0.02 | 12, -0.15 | 57, -0.18 | 1, -0.02 |
| 50.6 | A | 0, -0.01 | 18, -0.21 | 63, -0.20 | 3, -0.07 |
| 51.1 | A | 1, -0.03 | 11, -0.14 | 60, -0.19 | 1, -0.03 |
| 51.6 | A | 0, -0.01 | 18, -0.21 | 67, -0.22 | 0, 0.00 |
| 52.4 | A | 0, -0.01 | 12, -0.15 | 65, -0.21 | 1, -0.03 |
| 53.4 | A | 0, -0.01 | 12, -0.17 | 69, -0.23 | 0, -0.01 |
| 53.6 | A | 0, -0.01 | 15, -0.18 | 66, -0.22 | 1, -0.02 |
| 54.5 | A | 0, 0.00 | 15, -0.20 | 62, -0.21 | 1, -0.02 |
| 54.8 | A | 0, -0.01 | 14, -0.18 | 69, -0.24 | 0, -0.01 |
| 56.1 | A | 0, -0.01 | 21, -0.29 | 58, -0.21 | 0, 0.00 |
| 56.6 | A | 0, -0.01 | 10, -0.13 | 61, -0.22 | 0, -0.01 |
| 56.9 | A | 0, -0.01 | 20, -0.28 | 60, -0.22 | 1, -0.02 |
| 57.4 | A | 0, 0.00 | 8, -0.11 | 62, -0.22 | 1, -0.02 |
| 58.3 | A | 0, -0.01 | 19, -0.26 | 64, -0.24 | 1, -0.02 |
| 59.1 | A | 0, 0.00 | 16, -0.23 | 66, -0.25 | 1, -0.03 |
| 59.5 | A | 0, -0.02 | 14, -0.20 | 62, -0.23 | 0, 0.00 |
| 59.7 | A | 1, -0.02 | 11, -0.16 | 52, -0.20 | 0, -0.01 |
| 60.9 | A | 1, -0.02 | 14, -0.21 | 63, -0.24 | 0, -0.01 |
| 61.4 | A | 0, -0.01 | 14, -0.20 | 64, -0.25 | 0, -0.01 |
| 61.9 | A | 1, -0.02 | 14, -0.21 | 60, -0.23 | 0, -0.01 |
| 62.1 | A | 0, -0.01 | 15, -0.22 | 72, -0.28 | 1, -0.02 |
| 62.6 | A | 0, -0.01 | 14, -0.21 | 67, -0.26 | 0, -0.01 |
| 63.3 | A | 1, -0.02 | 14, -0.23 | 61, -0.24 | 0, -0.01 |
| 63.6 | A | 0, -0.01 | 17, -0.26 | 65, -0.26 | 0, -0.01 |
| 65.0 | A | 0, -0.01 | 23, -0.36 | 65, -0.27 | 1, -0.02 |
| 65.3 | A | 0, -0.01 | 21, -0.34 | 65, -0.27 | 0, -0.01 |
| 65.7 | A | 0, 0.00 | 16, -0.25 | 70, -0.29 | 0, -0.01 |
| 66.3 | A | 0, -0.01 | 18, -0.29 | 69, -0.29 | 1, -0.02 |
| 67.0 | A | 0, -0.01 | 17, -0.27 | 69, -0.29 | 1, -0.02 |
| 67.7 | A | 0, -0.01 | 20, -0.33 | 68, -0.29 | 0, 0.00 |
| 68.3 | A | 0, -0.01 | 11, -0.19 | 68, -0.29 | 0, 0.00 |
| 68.7 | A | 0, -0.01 | 17, -0.27 | 68, -0.29 | 0, 0.00 |
| 69.3 | A | 0, -0.02 | 13, -0.22 | 61, -0.27 | 1, -0.03 |
| 70.0 | A | 0, -0.01 | 13, -0.20 | 65, -0.29 | 0, 0.00 |
| 70.6 | A | 0, -0.01 | 17, -0.31 | 69, -0.31 | 1, -0.02 |
| 71.0 | A | 0, -0.01 | 21, -0.35 | 63, -0.28 | 0, -0.01 |
| 71.7 | A | 0, -0.01 | 12, -0.21 | 61, -0.27 | 0, 0.00 |
| 72.3 | A | 0, 0.00 | 21, -0.37 | 69, -0.32 | 1, -0.02 |
| 72.8 | A | 0, -0.01 | 12, -0.21 | 78, -0.36 | 0, -0.01 |
| 73.0 | A | 0, -0.01 | 12, -0.20 | 72, -0.33 | 0, -0.02 |
| 74.0 | A | 0, -0.01 | 23, -0.42 | 57, -0.27 | 2, -0.07 |
| 74.7 | A | 0, -0.01 | 22, -0.40 | 60, -0.28 | 1, -0.03 |
| 75.8 | A | 0, -0.01 | 16, -0.28 | 67, -0.32 | 0, -0.01 |
| 76.3 | A | 0, -0.01 | 19, -0.35 | 66, -0.32 | 2, -0.07 |
| 76.4 | A | 0, -0.02 | 40, -0.74 | 45, -0.22 | 0, -0.01 |
| 77.4 | A | 0, -0.01 | 18, -0.31 | 65, -0.31 | 3, -0.10 |
| 78.8 | A | 1, -0.03 | 19, -0.38 | 64, -0.32 | 0, 0.00 |
| 79.4 | A | 1, -0.03 | 16, -0.30 | 67, -0.33 | 0, -0.02 |
| 80.1 | A | 1, -0.04 | 14, -0.27 | 62, -0.32 | 0, 0.00 |
| 80.3 | A | 0, -0.01 | 12, -0.21 | 72, -0.36 | 0, -0.01 |
| 81.3 | A | 0, -0.01 | 16, -0.35 | 74, -0.38 | 1, -0.04 |
| 81.9 | A | 1, -0.04 | 22, -0.39 | 55, -0.28 | 1, -0.02 |
| 82.0 | A | 1, -0.03 | 20, -0.38 | 60, -0.31 | 0, -0.02 |
| 82.8 | A | 0, -0.02 | 30, -0.58 | 58, -0.30 | 1, -0.04 |
| 82.9 | A | 1, -0.05 | 22, -0.42 | 60, -0.31 | 1, -0.02 |
| 83.7 | A | 0, -0.02 | 16, -0.30 | 72, -0.38 | 0, -0.02 |
| 84.3 | A | 0, -0.01 | 11, -0.24 | 69, -0.36 | 0, -0.01 |
| 85.6 | A | 0, -0.01 | 16, -0.36 | 74, -0.40 | 0, 0.00 |
| 86.1 | A | 0, -0.01 | 26, -0.52 | 62, -0.34 | 0, -0.01 |
| 86.3 | A | 0, -0.02 | 18, -0.34 | 68, -0.37 | 0, 0.00 |
| 86.7 | A | 0, -0.02 | 27, -0.55 | 61, -0.33 | 0, -0.01 |
| 87.9 | A | 1, -0.06 | 20, -0.38* | 65, -0.36 | 1, -0.06 |
| 88.1 | A | 1, -0.05 | 30, -0.64* | 48, -0.27 | 0, 0.00 |
| 89.1 | A | 0, -0.02 | 24, -0.51 | 63, -0.36 | 1, -0.02 |
| 90.2 | A | 0, -0.03 | 26, -0.57 | 58, -0.33 | 0, -0.02 |
| 91.4 | A | 0, -0.02 | 43, -0.95 | 48, -0.28 | 0, -0.02 |
| 91.8 | A | 0, -0.03 | 22, -0.48 | 64, -0.37 | 1, -0.03 |
| 92.3 | A | 0, -0.01 | 43, -0.92 | 50, -0.29 | 0, -0.01 |
| 92.5 | A | 0, -0.01 | 35, -0.68 | 55, -0.32 | 0, 0.00 |
| 93.7 | A | 1, -0.07 | 32, -0.71 | 50, -0.29 | 0, -0.01 |
| 93.9 | A | 0, -0.01 | 31, -0.67 | 55, -0.33 | 0, -0.01 |
| 94.8 | A | 1, -0.03 | 28, -0.61 | 59, -0.35 | 0, 0.00 |
| 95.9 | A | 1, -0.04 | 44, -0.98 | 48, -0.29 | 0, -0.01 |
| 97.2 | A | 0, -0.02 | 34, -0.86 | 55, -0.33 | 0, -0.02 |
| 97.9 | A | 1, -0.05 | 34, -0.69 | 53, -0.32 | 1, -0.02 |
| 98.5 | A | 0, -0.01 | 24, -0.59 | 64, -0.40 | 0, 0.00 |
| 99.0 | A | 0, -0.02 | 34, -0.76 | 59, -0.37 | 1, -0.03 |
| 99.7 | A | 1, -0.06 | 31, -0.71 | 48, -0.30 | 1, -0.07 |
| 100.4 | A | 0, -0.01 | 36, -0.85 | 57, -0.36 | 0, -0.01 |
| 100.6 | A | 0, -0.01 | 35, -0.81 | 58, -0.36 | 0, -0.02 |
| 102.0 | A | 1, -0.04 | 30, -0.78 | 56, -0.36 | 0, 0.00 |
| 102.5 | A | 0, -0.01 | 27, -0.70 | 68, -0.44 | 0, 0.00 |
| 102.8 | A | 1, -0.05 | 34, -0.78 | 50, -0.32 | 0, 0.00 |
| 103.3 | A | 1, -0.05 | 36, -0.83 | 52, -0.33 | 0, -0.02 |
| 103.7 | A | 0, -0.02 | 35, -0.84 | 59, -0.38 | 0, -0.01 |
| 105.1 | A | 1, -0.04 | 40, -1.11* | 47, -0.32 | 0, -0.01 |
| 105.3 | A | 0, -0.01 | 42, -0.92* | 53, -0.34 | 0, -0.01 |
| 106.0 | A | 1, -0.04 | 36, -0.91 | 54, -0.37 | 0, 0.00 |
| 106.5 | A | 1, -0.07 | 31, -0.71 | 54, -0.35 | 1, -0.03 |
| 107.2 | A | 0, -0.02 | 38, -0.96 | 55, -0.37 | 0, -0.01 |
| 108.2 | A | 1, -0.04 | 26, -0.68 | 61, -0.41 | 0, -0.01 |
| 108.9 | A | 1, -0.04 | 34, -0.86 | 52, -0.35 | 0, -0.02 |
| 109.3 | A | 0, -0.02 | 28, -0.70 | 62, -0.42 | 0, 0.00 |
| 110.5 | A | 0, -0.01 | 45, -1.14 | 42, -0.29 | 0, -0.01 |
| 111.3 | A | 0, -0.03 | 35, -1.00 | 54, -0.38 | 1, -0.07 |
| 111.8 | A | 0, -0.03 | 39, -0.95* | 48, -0.35 | 0, -0.01 |
| 112.5 | A | 1, -0.07 | 30, -0.76 | 54, -0.38 | 0, -0.02 |
| 112.6 | A | 1, -0.05 | 44, -1.06 | 49, -0.34 | 1, -0.04 |
| 113.6 | A | 0, -0.03 | 38, -0.96 | 49, -0.34 | 1, -0.03 |
| 114.5 | A | 0, -0.03 | 35, -1.01 | 56, -0.41 | 1, -0.07 |
| 115.1 | A | 0, -0.03 | 42, -0.98 | 49, -0.35 | 0, -0.01 |
| 117.2 | A | 0, -0.02 | 35, -0.98 | 54, -0.40 | 1, -0.04 |
| 117.8 | A | 0, -0.02 | 41, -1.13 | 50, -0.36 | 0, 0.00 |
| 118.2 | A | 1, -0.04 | 43, -1.09 | 45, -0.34 | 0, -0.02 |
| 119.0 | A | 1, -0.06 | 37, -0.94 | 50, -0.37 | 1, -0.06 |
| 120.5 | A | 0, -0.01 | 27, -0.73 | 64, -0.48 | 0, 0.00 |
| 122.2 | A | 1, -0.06 | 55, -1.55 | 27, -0.21 | 0, -0.01 |
| 123.2 | A | 0, -0.02 | 33, -0.98 | 54, -0.42 | 0, -0.01 |
| 123.8 | A | 0, -0.03 | 46, -1.39 | 46, -0.37 | 1, -0.03 |
| 124.5 | A | 1, -0.06 | 39, -1.13 | 47, -0.36 | 0, 0.00 |
| 125.3 | A | 2, -0.13 | 46, -1.37 | 33, -0.25 | 0, 0.00 |
| 126.2 | A | 1, -0.09 | 63, -1.72 | 27, -0.21 | 0, 0.00 |
| 128.0 | A | 0, -0.02 | 72, -2.16 | 23, -0.19 | 0, -0.02 |
| 128.7 | A | 1, -0.07 | 48, -1.37 | 40, -0.32 | 0, -0.02 |
| 129.2 | A | 1, -0.04 | 48, -1.44 | 45, -0.37 | 1, -0.04 |
| 130.0 | A | 0, -0.02 | 41, -1.14 | 54, -0.43 | 0, -0.02 |
| 131.3 | A | 0, -0.03 | 49, -1.67 | 42, -0.35 | 0, -0.01 |
| 132.0 | A | 1, -0.05 | 53, -1.43 | 39, -0.31 | 0, -0.01 |
| 133.0 | A | 1, -0.11 | 45, -1.31 | 27, -0.23 | 0, -0.02 |
| 133.8 | A | 2, -0.14 | 45, -1.28 | 29, -0.24 | 0, -0.02 |
| 135.0 | A | 2, -0.15 | 42, -1.32 | 35, -0.29 | 0, -0.01 |
| 137.0 | A | 0, -0.02 | 51, -1.47 | 40, -0.34 | 0, 0.00 |
| 138.2 | A | 0, -0.03 | 46, -1.63 | 47, -0.42 | 0, -0.03 |
| 139.4 | A | 0, 0.00 | 61, -1.91 | 33, -0.29 | 1, -0.09 |
| 140.9 | A | 0, -0.02 | 67, -2.22 | 28, -0.25 | 1, -0.10 |
| 142.5 | A | 0, -0.01 | 62, -1.92 | 29, -0.26 | 0, -0.04 |
| 144.5 | A | 0, -0.01 | 65, -2.11 | 32, -0.29 | 1, -0.12 |
| 145.2 | A | 0, -0.01 | 56, -2.09 | 36, -0.36 | 1, -0.14 |
| 145.7 | A | 0, -0.01 | 28, -0.77* | 57, -0.48 | 2, -0.15 |
| 147.6 | A | 0, -0.01 | 60, -1.99 | 33, -0.31 | 1, -0.08 |
| 150.0 | A | 0, -0.01 | 33, -0.89 | 55, -0.52 | 0, -0.02 |
| 150.6 | A | 0, -0.01 | 64, -2.38 | 30, -0.27 | 0, -0.03 |
| 154.0 | A | 0, -0.02 | 75, -2.56 | 20, -0.19 | 2, -0.15 |
| 155.2 | A | 0, -0.01 | 74, -2.62 | 23, -0.23 | 1, -0.08 |
| 156.8 | A | 0, -0.01 | 66, -2.40 | 28, -0.28 | 1, -0.10 |
| 159.1 | A | 0, -0.02 | 63, -2.31 | 33, -0.34 | 0, -0.03 |
| 159.8 | A | 0, -0.01 | 51, -1.82 | 41, -0.41 | 1, -0.05 |
| 163.0 | A | 0, -0.02 | 47, -1.63 | 33, -0.33 | 14, -1.68 |
| 167.8 | A | 0, -0.02 | 45, -2.10 | 22, -0.23 | 31, -2.17 |
| 169.7 | A | 0, -0.01 | 60, -1.99 | 27, -0.28 | 10, -0.34 |
| 177.6 | A | 0, -0.02 | 65, -2.52 | 22, -0.25 | 11, -0.63 |
| 186.6 | A | 1, -0.14 | 7, -0.28 | 22, -0.25 | 69, -5.64 |
| 234.6 | A | 84, -11.13 | 1, -0.03 | 2, -0.03 | 0, -0.03 |
| 235.7 | A | 84, -11.21 | 1, -0.03 | 2, -0.03 | 1, -0.07 |
| 244.7 | A | 0, -0.06 | 1, -0.04 | 20, -0.30 | 79, -8.64 |
| 258.3 | A | 88, -12.85 | 0, -0.02 | 1, -0.02 | 0, -0.02 |
| 262.3 | A | 89, -13.31 | 0, -0.03 | 1, -0.01 | 0, 0.00 |
| 345.3 | A | 97, -19.22 | 0, -0.01 | 0, -0.01 | 0, 0.00 |
| 349.1 | A | 97, -19.44 | 0, -0.01 | 0, -0.01 | 0, 0.00 |
| 433.4 | A | 95, -23.63 | 0, -0.01 | 1, -0.02 | 0, -0.01 |
| 441.3 | A | 96, -24.09 | 0, -0.01 | 1, -0.02 | 0, 0.00 |
| 443.3 | A | 95, -24.14 | 0, -0.01 | 1, -0.02 | 0, -0.01 |
| 447.5 | A | 95, -24.28 | 0, -0.02 | 1, -0.02 | 0, -0.01 |
| 518.4 | A | 98, -28.97 | 0, -0.01 | 0, -0.01 | 0, 0.00 |
| 521.5 | A | 98, -29.12 | 0, -0.01 | 0, -0.01 | 0, 0.00 |

For a small change of mass, or a mode that the element dominates, and unless the mode mixes with a near one of its own symmetry, a shift is close to ω[√(1 − s(1 − m/m′)) − 1], where m and m′ are the two masses and s is the element's share of the kinetic energy. That is exact for a diatomic molecule, and for any mode to first order in the change of mass. For the mode at 521 cm⁻¹ (A) with ¹⁸O that is 521.5 × [√(1 − 0.977 × 0.1111) − 1] = -29.12 cm⁻¹, against -29.12 from the whole matrix. The shifts are harmonic, and leave out the change of volume and the disorder of a mixture of isotopes.

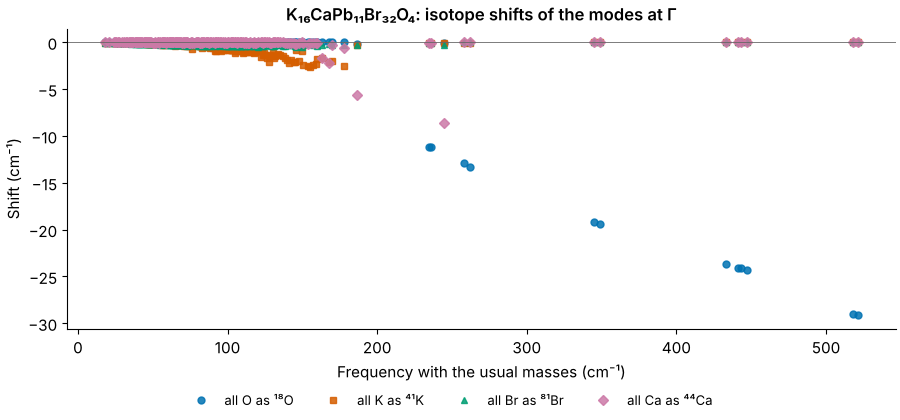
How far each real mode at Γ of ordering F1-40 (P1) moves when all atoms of one element are given another isotope's mass.
